# Charges and bonding: CsNa5O3, polymorph S1

The nominal charges in CsNa5O3 are Cs +1, Na +1 and O -2.

It is one ordered structure, in space group P4/nmm.

Bader's analysis divides space at the surfaces across which the electron density has no gradient, so that each nucleus has a basin. The basins were found in the density of all electrons, rebuilt from the projector-augmented waves, with the weights of Yu and Trinkle in critic2. The smooth valence density was then added up in them, since a grid can't resolve the cusps at the nuclei.

The cell has 18 atoms, and these vectors in Å, which fix the axes x, y and z and all fractional coordinates: a₁ = (3.8768, 0.0000, 0.0000); a₂ = (0.0000, 3.8768, 0.0000); a₃ = (0.0000, 0.0000, 18.9839). The density is that of r²SCAN+rVV10 in VASP at 600 eV, on a 6×6×2 mesh of k-points, and is tabulated on a grid of 72×72×320 points.

```
       N       E                     dE             d eps       ncg     rms          rms(c)
DAV:   1    -0.144753804674E+03   -0.14475E+03   -0.37924E+00  4040   0.161E+01    0.514E+00
DAV:   2    -0.144586680953E+03    0.16712E+00   -0.88801E-01  4304   0.828E+00    0.245E+00
DAV:   3    -0.144571030288E+03    0.15651E-01   -0.11039E-01  4360   0.240E+00    0.937E-01
DAV:   4    -0.144564792218E+03    0.62381E-02   -0.13833E-02  4592   0.991E-01    0.298E-01
DAV:   5    -0.144564054532E+03    0.73769E-03   -0.42678E-03  4448   0.510E-01    0.256E-01
DAV:   6    -0.144563121520E+03    0.93301E-03   -0.82550E-04  5136   0.490E-01    0.121E-01
DAV:   7    -0.144562835184E+03    0.28634E-03   -0.10957E-03  4504   0.223E-01    0.375E-02
DAV:   8    -0.144562826574E+03    0.86106E-05   -0.14270E-04  4200   0.834E-02    0.154E-02
DAV:   9    -0.144562812824E+03    0.13750E-04   -0.11977E-05  3240   0.587E-02    0.129E-02
DAV:  10    -0.144562804154E+03    0.86693E-05   -0.21123E-05  2968   0.304E-02    0.598E-03
DAV:  11    -0.144562800742E+03    0.34120E-05   -0.49372E-06  2280   0.209E-02
   1 F= -.14456280E+03 E0= -.14456280E+03  d E =-.462898E-14
```

This is critic2's table, with the atoms in order of atomic number. Volumes are in bohr³, each of 0.14818 Å³. The last column has the valence electrons in each basin, and the columns cp, ncp and mult, which label the sites, aren't used. Nor are Pop and Lap, the sums of the whole density and its Laplacian, which the cusps spoil.

```
* Integrated atomic properties
# Integrable properties 1 to 4
# Id   cp   ncp   Name  Z   mult     Volume            Pop             Lap          electrons
  1    1    1      O    8   --   1.54710961E+02  9.78304293E+00  1.81560942E-01  7.61565540E+00
  2    2    1      O    8   --   1.54710961E+02  9.78304293E+00  1.81560942E-01  7.61565540E+00
  3    3    2      O    8   --   1.34516636E+02  9.58227838E+00  3.61257664E-02  7.52590502E+00
  4    4    3      O    8   --   1.50002488E+02  9.74752432E+00  1.31016292E-01  7.61096792E+00
  5    5    3      O    8   --   1.50002488E+02  9.74752432E+00  1.31016292E-01  7.61096792E+00
  6    6    2      O    8   --   1.34516636E+02  9.58227838E+00  3.61257663E-02  7.52590502E+00
  7    7    4      Na   11  --   6.10551726E+01  1.06989573E+01 -1.55047052E-01  6.19223273E+00
  8    8    4      Na   11  --   6.10551726E+01  1.06989573E+01 -1.55047052E-01  6.19223273E+00
  9    9    5      Na   11  --   6.10711597E+01  1.07618224E+01 -8.47252981E-02  6.19232419E+00
  10   10   5      Na   11  --   6.10711597E+01  1.07618224E+01 -8.47252980E-02  6.19232419E+00
  11   11   4      Na   11  --   6.10551726E+01  1.06989573E+01 -1.55047052E-01  6.19223273E+00
  12   12   6      Na   11  --   5.77630567E+01  1.02753587E+01  5.90377777E-02  6.19266680E+00
  13   13   6      Na   11  --   5.77630567E+01  1.02753587E+01  5.90377776E-02  6.19266680E+00
  14   14   4      Na   11  --   6.10551726E+01  1.06989573E+01 -1.55047052E-01  6.19223273E+00
  15   15   6      Na   11  --   5.77630567E+01  1.02753587E+01  5.90377776E-02  6.19266680E+00
  16   16   6      Na   11  --   5.77630567E+01  1.02753587E+01  5.90377776E-02  6.19266680E+00
  17   17   7      Cs   55  --   2.24786333E+02  5.29082219E+01 -7.19591544E-02  8.28535079E+00
  18   18   7      Cs   55  --   2.24786333E+02  5.29082219E+01 -7.19591544E-02  8.28535079E+00
------------------------------------------------------------------------------------------------
  Sum                            1.92544807E+03  2.69463044E+02 -1.62555802E-11  1.24000005E+02
```

critic2 took 3.6 s, reading the grids included, with 16 threads (AMD EPYC).

The basins hold 124.000 of the cell's 124 valence electrons, and fill 285.32 of its 285.32 Å³. An atom's charge is the valence count that the calculation gives it, less the electrons N in its basin. Its radius is that of a sphere of the basin's volume.

| Site | Atoms | Fractional position | Valence | N | Charge (e) | Volume (Å³) | Radius (Å) |
| --- | --- | --- | --- | --- | --- | --- | --- |
| Cs | 2 | 0.500 0.000 0.574 | 9 | 8.285 | +0.715 | 33.31 | 2.00 |
| Na1 | 4 | 0.500 0.500 0.856 | 7 | 6.192 | +0.808 | 9.05 | 1.29 |
| Na2 | 2 | 0.500 0.500 0.000 | 7 | 6.192 | +0.808 | 9.05 | 1.29 |
| Na3 | 4 | 0.500 0.500 0.713 | 7 | 6.193 | +0.807 | 8.56 | 1.27 |
| O1 | 2 | 0.000 0.500 0.928 | 6 | 7.616 | -1.616 | 22.93 | 1.76 |
| O2 | 2 | 0.000 0.500 0.643 | 6 | 7.526 | -1.526 | 19.93 | 1.68 |
| O3 | 2 | 0.500 0.000 0.784 | 6 | 7.611 | -1.611 | 22.23 | 1.74 |

For an error bar the charges were found again in r²SCAN with lighter settings: 500 eV, a 3×3×1 mesh, a grid of 54×54×270 points and no rVV10.

```
* Integrated atomic properties
# Integrable properties 1 to 4
# Id   cp   ncp   Name  Z   mult     Volume            Pop             Lap          electrons
  1    1    1      O    8   --   1.54417628E+02  9.65387183E+00  1.19495125E+00  7.61578475E+00
  2    2    1      O    8   --   1.54417628E+02  9.65387183E+00  1.19495123E+00  7.61578475E+00
  3    3    2      O    8   --   1.33901929E+02  9.57588351E+00  3.96204626E+00  7.52542584E+00
  4    4    3      O    8   --   1.49821453E+02  9.72180494E+00 -1.16081374E+00  7.61156989E+00
  5    5    3      O    8   --   1.49821453E+02  9.72180494E+00 -1.16081370E+00  7.61156989E+00
  6    6    2      O    8   --   1.33901929E+02  9.57588351E+00  3.96204620E+00  7.52542584E+00
  7    7    4      Na   11  --   6.12543970E+01  1.07395482E+01 -2.44660777E-01  6.19228740E+00
  8    8    4      Na   11  --   6.12543970E+01  1.07395482E+01 -2.44660772E-01  6.19228740E+00
  9    9    5      Na   11  --   6.12203179E+01  1.16111111E+01 -2.80087422E-01  6.19221883E+00
  10   10   5      Na   11  --   6.12203179E+01  1.16111111E+01 -2.80087422E-01  6.19221883E+00
  11   11   4      Na   11  --   6.12543970E+01  1.07395482E+01 -2.44660775E-01  6.19228740E+00
  12   12   6      Na   11  --   5.79624282E+01  1.02809011E+01 -2.74655689E-01  6.19285974E+00
  13   13   6      Na   11  --   5.79624282E+01  1.02809011E+01 -2.74655689E-01  6.19285974E+00
  14   14   4      Na   11  --   6.12543970E+01  1.07395482E+01 -2.44660773E-01  6.19228740E+00
  15   15   6      Na   11  --   5.79624282E+01  1.02809011E+01 -2.74655687E-01  6.19285974E+00
  16   16   6      Na   11  --   5.79624282E+01  1.02809011E+01 -2.74655687E-01  6.19285974E+00
  17   17   7      Cs   55  --   2.24929057E+02  1.20514145E+02 -2.67746337E+00  8.28470356E+00
  18   18   7      Cs   55  --   2.24929057E+02  1.20514145E+02 -2.67746343E+00  8.28470356E+00
------------------------------------------------------------------------------------------------
  Sum                            1.92544807E+03  4.06235429E+02  1.48756119E-10  1.23999994E+02
```

critic2 took 2.4 s, reading the grids included, with 16 threads (Intel(R) Xeon(R) Processor).

Then they were found with those settings in the hybrid HSE06.

```
       N       E                     dE             d eps       ncg     rms          rms(c)
DAV:   1    -0.822820352095E+02   -0.82282E+02   -0.12685E+00   480   0.665E+00    0.141E+01
DAV:   2    -0.822926364710E+02   -0.10601E-01   -0.48803E-02   640   0.137E+00    0.123E+01
DAV:   3    -0.822918269583E+02    0.80951E-03   -0.15462E-03   640   0.250E-01    0.103E+01
DAV:   4    -0.822913676799E+02    0.45928E-03   -0.55621E-04   480   0.186E-01    0.789E+00
DAV:   5    -0.822912210063E+02    0.14667E-03   -0.25104E-04   416   0.125E-01    0.608E+00
DAV:   6    -0.822911843712E+02    0.36635E-04   -0.12568E-04   336   0.853E-02    0.465E+00
DAV:   7    -0.822911882543E+02   -0.38831E-05   -0.82494E-05   336   0.574E-02    0.358E+00
DAV:   8    -0.822912072550E+02   -0.19001E-04   -0.53847E-05   336   0.403E-02    0.275E+00
DAV:   9    -0.822912259136E+02   -0.18659E-04   -0.27496E-05   336   0.329E-02    0.211E+00
DAV:  10    -0.822912419080E+02   -0.15994E-04   -0.18900E-05   336   0.227E-02    0.162E+00
DAV:  11    -0.822912546122E+02   -0.12704E-04   -0.10643E-05   336   0.185E-02    0.125E+00
DAV:  12    -0.822912638568E+02   -0.92446E-05   -0.68762E-06   336   0.155E-02    0.955E-01
DAV:  13    -0.822912707256E+02   -0.68688E-05   -0.43676E-06   336   0.115E-02    0.734E-01
DAV:  14    -0.822912756595E+02   -0.49339E-05   -0.26707E-06   336   0.895E-03
   1 F= -.82291276E+02 E0= -.82291276E+02  d E =-.273865E-31
```

```
* Integrated atomic properties
# Integrable properties 1 to 4
# Id   cp   ncp   Name  Z   mult     Volume            Pop             Lap          electrons
  1    1    1      O    8   --   1.53854432E+02  9.65251794E+00  1.01335688E+00  7.61450072E+00
  2    2    1      O    8   --   1.53854432E+02  9.65251794E+00  1.01335610E+00  7.61450072E+00
  3    3    2      O    8   --   1.34380366E+02  9.59046684E+00  4.30403641E+00  7.53962916E+00
  4    4    3      O    8   --   1.49313168E+02  9.72048817E+00 -1.00313806E+00  7.61002983E+00
  5    5    3      O    8   --   1.49313168E+02  9.72048818E+00 -1.00313650E+00  7.61002985E+00
  6    6    2      O    8   --   1.34380366E+02  9.59046681E+00  4.30403489E+00  7.53962916E+00
  7    7    4      Na   11  --   6.15288733E+01  1.07401679E+01 -1.86853205E-01  6.19284547E+00
  8    8    4      Na   11  --   6.15288733E+01  1.07401679E+01 -1.86853356E-01  6.19284546E+00
  9    9    5      Na   11  --   6.15061204E+01  1.16117885E+01 -1.89550602E-01  6.19289403E+00
  10   10   5      Na   11  --   6.15061219E+01  1.16117886E+01 -1.89550502E-01  6.19289404E+00
  11   11   4      Na   11  --   6.15288731E+01  1.07401679E+01 -1.86853192E-01  6.19284545E+00
  12   12   6      Na   11  --   5.81919786E+01  1.02826899E+01 -2.44535765E-01  6.19452395E+00
  13   13   6      Na   11  --   5.81919777E+01  1.02826899E+01 -2.44535755E-01  6.19452386E+00
  14   14   4      Na   11  --   6.15288730E+01  1.07401679E+01 -1.86853306E-01  6.19284547E+00
  15   15   6      Na   11  --   5.81919771E+01  1.02826899E+01 -2.44535853E-01  6.19452387E+00
  16   16   6      Na   11  --   5.81919786E+01  1.02826899E+01 -2.44535884E-01  6.19452394E+00
  17   17   7      Cs   55  --   2.24228246E+02  1.20496422E+02 -3.26192483E+00  8.26820466E+00
  18   18   7      Cs   55  --   2.24228246E+02  1.20496422E+02 -3.26192748E+00  8.26820466E+00
------------------------------------------------------------------------------------------------
  Sum                            1.92544807E+03  4.06234798E+02 -9.92406157E-12  1.23999994E+02
```

The error bar is the root of the sum of the squares of the two changes in each element's mean. It covers the settings and the choice between these two functionals, and not the choice of how to divide space.

| Element | First run (e) | Lighter settings (e) | HSE06 (e) | ± |
| --- | --- | --- | --- | --- |
| Cs | +0.715 | +0.715 | +0.732 | 0.017 |
| Na | +0.808 | +0.807 | +0.807 | 0.001 |
| O | -1.584 | -1.584 | -1.588 | 0.004 |

Hirshfeld's rule divides space otherwise. It shares the density at each point among the atoms in proportion to their free, neutral densities, and usually gives smaller charges. Here it was applied to the smooth valence density of the first run.

```
* Integrated atomic properties
# Integrable properties 1 to 4
# Id   cp   ncp   Name  Z   mult     Volume            Pop             Lap          electrons
  1    1    1      O    8   --   6.96165803E+01  8.70651237E+00 -2.36257267E+00  6.54309483E+00
  2    2    1      O    8   --   6.96165803E+01  8.70651237E+00 -2.36257267E+00  6.54309483E+00
  3    3    2      O    8   --   7.25374990E+01  8.64414021E+00 -2.23472949E+00  6.58966570E+00
  4    4    3      O    8   --   6.89669909E+01  8.66961207E+00 -2.38035760E+00  6.53708721E+00
  5    5    3      O    8   --   6.89669909E+01  8.66961207E+00 -2.38035760E+00  6.53708721E+00
  6    6    2      O    8   --   7.25374990E+01  8.64414021E+00 -2.23472949E+00  6.58966570E+00
  7    7    4      Na   11  --   1.02959754E+02  1.12346622E+01  1.16673364E+00  6.72598337E+00
  8    8    4      Na   11  --   1.02959754E+02  1.12346622E+01  1.16673364E+00  6.72598337E+00
  9    9    5      Na   11  --   1.03553973E+02  1.12993834E+01  1.17824641E+00  6.72791159E+00
  10   10   5      Na   11  --   1.03553973E+02  1.12993834E+01  1.17824641E+00  6.72791159E+00
  11   11   4      Na   11  --   1.02959754E+02  1.12346622E+01  1.16673364E+00  6.72598337E+00
  12   12   6      Na   11  --   9.83411854E+01  1.08597099E+01  1.14540848E+00  6.77132706E+00
  13   13   6      Na   11  --   9.83411854E+01  1.08597099E+01  1.14540848E+00  6.77132706E+00
  14   14   4      Na   11  --   1.02959754E+02  1.12346622E+01  1.16673364E+00  6.72598337E+00
  15   15   6      Na   11  --   9.83411854E+01  1.08597099E+01  1.14540848E+00  6.77132706E+00
  16   16   6      Na   11  --   9.83411854E+01  1.08597099E+01  1.14540848E+00  6.77132706E+00
  17   17   7      Cs   55  --   2.45447114E+02  5.32231299E+01  1.17512910E+00  8.60762220E+00
  18   18   7      Cs   55  --   2.45447114E+02  5.32231299E+01  1.17512910E+00  8.60762220E+00
------------------------------------------------------------------------------------------------
  Sum                            1.92544807E+03  2.69463044E+02 -3.93574062E-12  1.24000005E+02
```

critic2 took 27.8 s, reading the grids included, with 16 threads (AMD EPYC).

| Element | Valence | Mean N | Hirshfeld charge (e) | Bader charge (e) |
| --- | --- | --- | --- | --- |
| Cs | 9 | 8.608 | +0.392 | +0.715 |
| Na | 7 | 6.744 | +0.255 | +0.808 |
| O | 6 | 6.557 | -0.557 | -1.584 |

The nominal charges are oxidation states that were assumed with the composition, and not calculated, so they need not be this structure's. Against them the mean Bader charges are Cs +0.71 for +1 (71%), Na +0.81 for +1 (81%) and O -1.58 for -2 (79%).

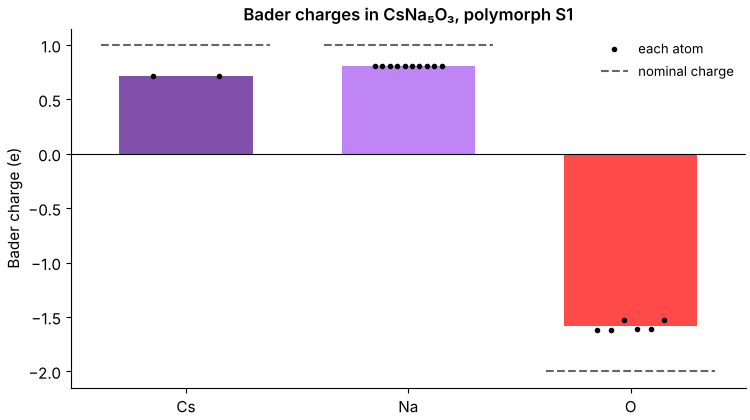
The Bader charge of each atom (dots) and each element's mean (bars), with the assumed nominal charges (dashed).

Neighbours are pairs with no third atom in the sphere that they span, and within 1.2 times either atom's nearest distance, with each distance scaled by the two covalent radii. A contact with under a fifth of the density of the densest one between the same elements is left out, as is one whose line dips twice. Along each pair's straight line the density of all electrons was interpolated, and its least value found. That lies close to the bond critical point of an unbent bond. It is low where closed shells touch, and higher where electrons are shared. Its place divides the distance into two radii.

| Pair | Distance (Å) | In the cell | Least density (e/Å³) | First radius (Å) | Second radius (Å) |
| --- | --- | --- | --- | --- | --- |
| Na3–O2 | 2.353 | 8 | 0.159 | 1.04 | 1.32 |
| Na3–O3 | 2.360 | 8 | 0.155 | 1.04 | 1.32 |
| Na1–O1 | 2.371 | 8 | 0.151 | 1.04 | 1.33 |
| Na2–O1 | 2.371 | 8 | 0.151 | 1.04 | 1.33 |
| Na1–O3 | 2.372 | 8 | 0.151 | 1.04 | 1.33 |
| Cs–O2 | 3.042 | 8 | 0.128 | 1.64 | 1.40 |
| Cs–Cs | 3.877 | 4 | 0.043 | 1.94 | 1.94 |
| Cs–Cs | 3.917 | 4 | 0.045 | 1.96 | 1.96 |
| Na1–Na3 | 2.712 | 4 | 0.043 | 1.36 | 1.36 |
| Na1–Na2 | 2.730 | 4 | 0.043 | 1.36 | 1.36 |
| Na1–Na1 | 2.741 | 8 | 0.042 | 1.37 | 1.37 |
| Na2–Na2 | 2.741 | 4 | 0.042 | 1.37 | 1.37 |
| Na3–Na3 | 2.741 | 8 | 0.045 | 1.37 | 1.37 |
| Cs–Na3 | 3.284 | 8 | 0.042 | 1.97 | 1.31 |

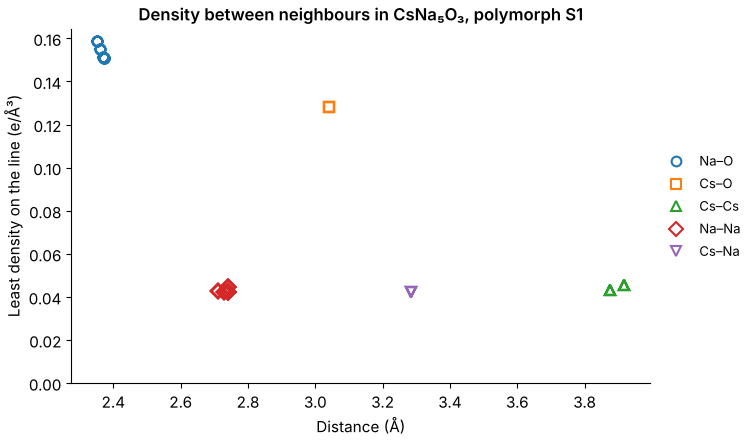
The least electron density on the straight line between each pair of neighbours, against their distance.

This is the density in e/Å³ along the densest contact of each pair of elements, against the share of the way from the first atom to the second.

| Share | Na–O, 2.35 Å | Cs–O, 3.04 Å | Cs–Cs, 3.92 Å | Na–Na, 2.74 Å | Cs–Na, 3.28 Å |
| --- | --- | --- | --- | --- | --- |
| 0.15 | 10.9 | 16.6 | 5.05 | 7.04 | 11.8 |
| 0.20 | 4.43 | 4.31 | 1.69 | 2.4 | 3.11 |
| 0.25 | 1.75 | 1.83 | 0.892 | 0.825 | 1.47 |
| 0.30 | 0.714 | 1.06 | 0.455 | 0.301 | 0.842 |
| 0.35 | 0.322 | 0.624 | 0.221 | 0.126 | 0.464 |
| 0.40 | 0.185 | 0.356 | 0.108 | 0.0668 | 0.247 |
| 0.45 | 0.159 | 0.209 | 0.0589 | 0.0485 | 0.132 |
| 0.50 | 0.194 | 0.142 | 0.0456 | 0.0446 | 0.0752 |
| 0.55 | 0.28 | 0.129 | 0.0589 | 0.0485 | 0.0498 |
| 0.60 | 0.43 | 0.166 | 0.108 | 0.0668 | 0.0421 |
| 0.65 | 0.695 | 0.263 | 0.221 | 0.126 | 0.0517 |
| 0.70 | 1.17 | 0.465 | 0.455 | 0.301 | 0.105 |
| 0.75 | 1.99 | 0.897 | 0.892 | 0.825 | 0.302 |
| 0.80 | 3.35 | 1.8 | 1.69 | 2.4 | 1.03 |
| 0.85 | 5.32 | 3.56 | 5.05 | 7.04 | 3.72 |

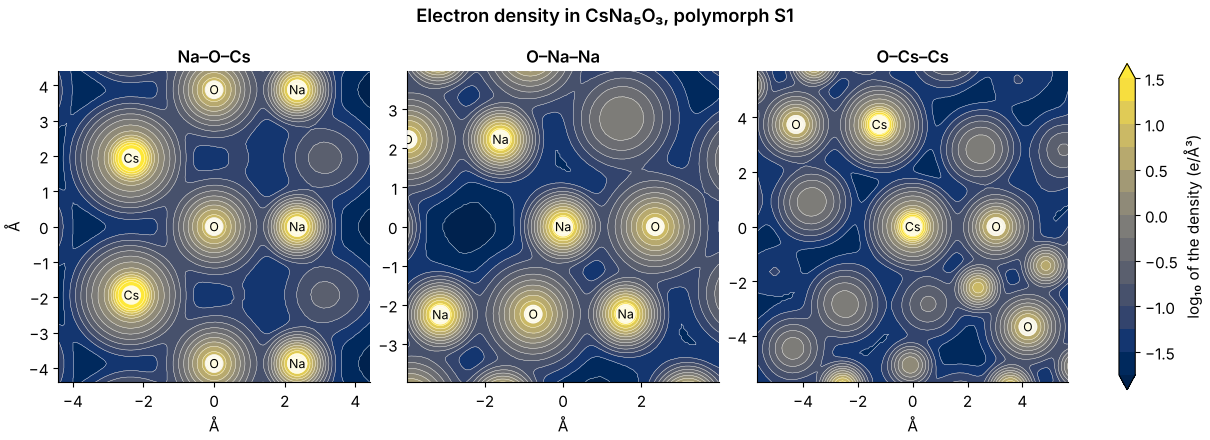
The density of all electrons in planes through Na–O–Cs, O–Na–Na and O–Cs–Cs, with contours a quarter of a decade apart. Atoms within 0.35 Å of a plane are labelled.

The electron localisation function, ELF, is near 1 where electrons pair, 0.5 in a uniform gas, and near 0 between closed shells. It was found from the smooth valence orbitals on a grid of 24×24×120 points, so it is only qualitative near a nucleus, and means nothing inside the cores. These are its values along the same lines.

| Share | Na–O | Cs–O | Cs–Cs | Na–Na | Cs–Na |
| --- | --- | --- | --- | --- | --- |
| 0.25 | 0.32 | 0.89 | 0.90 | 0.34 | 0.91 |
| 0.30 | 0.26 | 0.89 | 0.85 | 0.19 | 0.89 |
| 0.35 | 0.11 | 0.83 | 0.73 | 0.04 | 0.83 |
| 0.40 | 0.04 | 0.66 | 0.39 | 0.02 | 0.67 |
| 0.45 | 0.04 | 0.31 | 0.07 | 0.02 | 0.36 |
| 0.50 | 0.20 | 0.10 | 0.03 | 0.02 | 0.11 |
| 0.55 | 0.49 | 0.08 | 0.07 | 0.02 | 0.03 |
| 0.60 | 0.69 | 0.21 | 0.39 | 0.02 | 0.01 |
| 0.65 | 0.78 | 0.50 | 0.73 | 0.04 | 0.01 |
| 0.70 | 0.83 | 0.70 | 0.85 | 0.19 | 0.04 |
| 0.75 | 0.84 | 0.81 | 0.90 | 0.34 | 0.21 |

| Pair | Mean ELF where the density is least |
| --- | --- |
| Na–O | 0.03 |
| Cs–O | 0.08 |
| Cs–Cs | 0.02 |
| Na–Na | 0.02 |
| Cs–Na | 0.01 |

Its maxima above 0.6 that lie over 0.45 Å from every nucleus mark bonding pairs, lone pairs, or the closed outer shell of an anion or a cation. One this close to a heavy atom can lie inside its core. In a void with almost no density the function is unreliable. Those over 0.5 Å beyond the nearest atom's covalent radius aren't listed. This is the highest beside each site.

| Nearest site | ELF | Fractional position | Distance (Å) | Next nearest | Its distance (Å) |
| --- | --- | --- | --- | --- | --- |
| Cs | 0.92 | 0.000 0.500 0.383 | 0.82 | Na3 | 2.67 |
| O2 | 0.84 | 0.583 0.875 0.350 | 0.60 | Na3 | 1.91 |
| O3 | 0.84 | 0.417 0.125 0.792 | 0.60 | Na1 | 1.93 |
| O1 | 0.84 | 0.042 0.542 0.958 | 0.62 | Na2 | 1.95 |

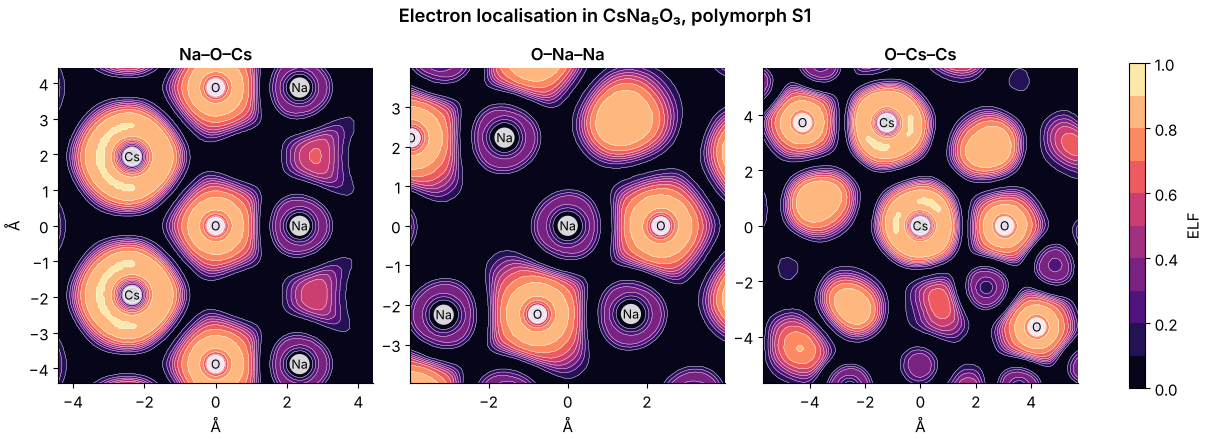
The electron localisation function of the valence electrons in planes through Na–O–Cs, O–Na–Na and O–Cs–Cs. Atoms within 0.35 Å of a plane are labelled, and values inside their cores mean nothing. Any specks or ragged edges where the density is low are numerical noise.

VASP averages an electron's electrostatic energy in the smooth density over a small sphere round each nucleus. Between atoms of one element, a lower energy tends to bind the core electrons more tightly. It isn't a core level, which also feels exchange and correlation, and the true shape of the atom's own shells inside its sphere. So calculated core levels can split by more or less. These are VASP's values in eV, with the atoms in order of atomic number.

```
 average (electrostatic) potential at core
       1-119.2102       2-119.2102       3-118.9441       4-119.1977       5-119.1977
       6-118.9441       7 -50.5027       8 -50.5027       9 -50.4953      10 -50.4953
      11 -50.5027      12 -50.3658      13 -50.3658      14 -50.5027      15 -50.3658
      16 -50.3658      17 -76.4225      18 -76.4225
```

| Site | Energy at the core (eV) | Below the element's mean (eV) | Madelung potential of the Bader charges (V) | Of the nominal charges (V) |
| --- | --- | --- | --- | --- |
| Cs | -76.422 | 0.00 | -4.50 | -5.60 |
| Na1 | -50.503 | +0.06 | -9.16 | -11.80 |
| Na2 | -50.495 | +0.05 | -9.17 | -11.81 |
| Na3 | -50.366 | -0.08 | -9.44 | -12.04 |
| O1 | -119.210 | +0.09 | +15.56 | +18.80 |
| O2 | -118.944 | -0.17 | +13.70 | +18.12 |
| O3 | -119.198 | +0.08 | +15.49 | +18.81 |

The Madelung potentials are Ewald sums over point charges at the other nuclei. A higher one binds electrons more tightly, but it leaves out the atom's own charge and the shapes of its neighbours, so it need not follow small shifts. Their energy, E = ½ Σ qV, is -6.20 eV per atom with the Bader charges and -9.81 with the nominal ones.
